# Compression and biaxial strain: BaSr2Br3Cl3, polymorph F1

The nominal charges in BaSr2Br3Cl3 are Ba +2, Sr +2, Br -1 and Cl -1.

## Compression and biaxial strain of BaSr2Br3Cl3, polymorph F1

The elastic constants hold for small strains. These calculations go further, to see how the crystal stiffens under pressure, which of its bonds give way, and what it would cost to hold it to a substrate. They also follow its gap.

This polymorph has several orderings, and the values are for one of them: F1-22, 36 atoms in P1, standing for 92% of the weight at 300 K.

### The set-up

The settings and the unstrained structure are those of the elastic constants: VASP with plane waves up to 600 eV and r²SCAN+rVV10, in a cell of 36 atoms with a 2×2×2 k-mesh. There is no spin polarisation or spin–orbit coupling. Normal stresses first have the finite basis's offset taken off, which the strained cells put at 0.029 GPa, with tension positive, times the unstrained volume over the cell's own. The unstrained cell keeps a stress of -0.005 -0.006 -0.007 0.000 0.001 0.000 GPa, with tension positive and in the order xx, yy, zz, yz, xz, xy. All pressures, stresses and energies here are counted from the unstrained cell's. A gap is the least over the k-mesh and the two k-points at which an earlier k-mesh had its band edges, so an edge that moved elsewhere, or to another k-point that was equivalent before the strain, would be missed. The k-points are in the calculated cell's reciprocal vectors. A relaxation starts from a guess in the open learned potential PET-OMat, as far as that stays near the start, and DFT takes it to forces under 10 meV/Å, or 20 after eight points. One that doesn't get there may end by repeating its best geometry. For each point the listings have VASP's last cycle, its energy in eV and its stress, and then the largest force. The stress is in kbar, in the order xx, yy, zz, xy, yz, zx, and is positive in compression, so a tenth of the mean of the first three is a pressure in GPa. The unstrained cell's last point was:

```
DAV:   5    -0.590064862976E+03   -0.43219E-08   -0.26124E-08  1800   0.110E-03
   1 F= -.59006486E+03 E0= -.59006486E+03  d E =-.876568E-19
  in kB      -0.24716    -0.23567    -0.22569    -0.00214    -0.00432    -0.00817
```

The levels, in eV, are:

```
on the mesh  k = 0.0000 0.0000 0.0000  highest filled 1.5202  lowest empty 6.5643
at an edge   k = 0.0000 0.0000 0.0000  highest filled 1.5202  lowest empty 6.5643
```

The gap is 6.5643 − 1.5202 = 5.0441 eV.

### Under pressure

At each pressure the cell and the atoms relax to the least enthalpy, E + PV. The cell keeps its atoms and whatever symmetry it has, so a transition that needs a larger or less symmetric one would not show. Space groups are those found within 0.01 Å.

At a target of 0.50 GPa the points were:

```
point 1
DAV:   9    -0.590045362615E+03    0.98032E-06   -0.58055E-06  3045   0.764E-03
   1 F= -.59004536E+03 E0= -.59004536E+03  d E =-.486982E-29
  in kB       4.70721     4.67605     4.68816     0.00719    -0.00126    -0.05180
  largest force 4.3 meV/Å
```

The last point's cell, positions and forces are:

```
  volume of cell :     1008.76
      direct lattice vectors                 reciprocal lattice vectors
     9.156348300 -0.002404200  0.006361800     0.109197912  0.024889311  0.032337126
    -2.288176500 10.035391800  0.002786500    -0.000004074  0.099634318  0.043517152
    -2.157513400 -4.793747100 10.975280200    -0.000063295 -0.000039723  0.091084054

 POSITION                                       TOTAL-FORCE (eV/Angst)
 -----------------------------------------------------------------------------------
      4.19318      4.14437      3.65360         0.000341     -0.000637     -0.002205
      1.53382      0.31949      0.61148         0.000586      0.000594      0.001047
     -1.48854      8.11812      3.05758        -0.000935     -0.001075     -0.001480
      4.94887      4.37321      0.10484         0.000304     -0.001384      0.001456
     -0.32495      1.04460     10.79421        -0.000185     -0.000465      0.000656
      6.28746     -2.81351      7.92151        -0.000912     -0.000669      0.000909
      3.16371      4.78012     10.39099        -0.000612      0.001535     -0.000743
      0.52884      1.01035      7.51335        -0.000123      0.000488     -0.000198
     -2.65091      2.52117      7.18028         0.000801      0.000494     -0.001079
      3.93058     -1.18732      4.29197        -0.000056     -0.000295     -0.000197
      0.84079      6.51823      6.60594         0.000099     -0.001216      0.000965
      7.32114      2.57523      3.77047        -0.000331      0.001366      0.000988
      4.97759      0.96149      1.68622        -0.001160     -0.000057     -0.000874
      0.84531      5.38626      3.25056        -0.000638     -0.001793     -0.000598
     -0.76994      3.12202      0.34454         0.000496      0.002008      0.000774
      4.18988      7.46498      2.05447         0.001537     -0.000036     -0.000158
      0.42865     -2.23022      8.91514         0.001472      0.000158      0.000485
      5.46423      2.10399     10.53590        -0.001577     -0.001630      0.001647
      3.93315     -0.02162      7.68916        -0.001757      0.003008      0.002460
     -0.30322      4.24254      9.34995         0.001121      0.001344     -0.000123
      7.33738     -0.62327      5.31041        -0.000470     -0.000583     -0.000584
      3.17459      3.69650      7.00168        -0.000600     -0.000464     -0.000171
      1.61348      1.47625      4.09443         0.000270      0.002278     -0.000215
     -2.59795      5.88086      5.71727         0.000009     -0.000289     -0.000413
      3.41385      6.62792      5.10996         0.000767     -0.002763     -0.000439
      1.34430     -1.31267      5.87816         0.000665      0.000067     -0.000990
      1.05492      8.19400      1.45558        -0.000323      0.000088      0.000999
     -2.06820      0.00776      8.62469         0.000246      0.000244     -0.001067
      8.13813      0.20797      2.22544         0.000026      0.000375     -0.000242
     -3.46283      4.94130      8.75672         0.000069     -0.000064      0.000431
      2.28370      2.05375      9.64096        -0.000825     -0.000942      0.001258
      4.76300      1.58169      5.00507         0.000323      0.001163     -0.000332
      3.64859     -2.92348      9.53575         0.001364     -0.000534     -0.002267
      6.79184      5.25880      2.35823        -0.000893     -0.001049      0.000397
      2.39110      3.19754      1.32863         0.001756      0.001771     -0.000885
     -0.01479      3.63381      6.00381        -0.000857     -0.001038      0.000788
 -----------------------------------------------------------------------------------
    total drift:                                0.001091      0.000341      0.000755
```

The levels, in eV, are:

```
on the mesh  k = 0.0000 0.0000 0.0000  highest filled 1.6178  lowest empty 6.6462
at an edge   k = 0.0000 0.0000 0.0000  highest filled 1.6178  lowest empty 6.6462
```

The gap is 6.6462 − 1.6178 = 5.0284 eV.

At a target of 1.50 GPa the points were:

```
point 1
DAV:   9    -0.589904892012E+03    0.10720E-05   -0.33282E-06  2610   0.857E-03
   1 F= -.58990489E+03 E0= -.58990489E+03  d E =-.829508E-18
  in kB      14.67403    14.55151    14.56245     0.03120    -0.00789    -0.12393
  largest force 7.9 meV/Å
point 2
DAV:   8    -0.589902707653E+03   -0.24005E-06   -0.10186E-06  2130   0.929E-03
   1 F= -.58990271E+03 E0= -.58990271E+03  d E =-.983230E-15
  in kB      14.72478    14.74431    14.74810    -0.00414     0.00298    -0.01092
  largest force 3.0 meV/Å
```

The last point's cell, positions and forces are:

```
  volume of cell :      985.69
      direct lattice vectors                 reciprocal lattice vectors
     9.079498683 -0.003547384  0.006002271     0.110126484  0.025044307  0.032582929
    -2.270248433  9.969121650  0.010580104     0.000010225  0.100265593  0.043791177
    -2.139163375 -4.753212125 10.883596504    -0.000060744 -0.000111282  0.091820853

 POSITION                                       TOTAL-FORCE (eV/Angst)
 -----------------------------------------------------------------------------------
      4.15847      4.11382      3.62487        -0.000713      0.001010      0.001847
      1.52485      0.31734      0.60465         0.000307     -0.000473     -0.000923
     -1.47874      8.06773      3.04048         0.000095      0.000142      0.001084
      4.90826      4.34594      0.10672         0.000614      0.000474     -0.001883
     -0.32680      1.04117     10.70757         0.000474      0.000095     -0.000327
      6.23382     -2.79016      7.85421         0.000175      0.001200     -0.000414
      3.13793      4.76109     10.31147        -0.000073     -0.001641     -0.000688
      0.52431      1.01288      7.45623         0.000590     -0.000595     -0.000434
     -2.63014      2.50862      7.12430        -0.000546      0.000141      0.000538
      3.89822     -1.18144      4.25644         0.000129      0.000940      0.000655
      0.82944      6.48052      6.56025        -0.000714      0.000414     -0.000057
      7.26083      2.56525      3.74386        -0.000148     -0.000843      0.000544
      4.93694      0.95553      1.67862         0.000498      0.000022      0.000187
      0.84370      5.35567      3.23039         0.000261      0.000640      0.000643
     -0.76609      3.09867      0.34661        -0.000313     -0.001539     -0.000350
      4.15467      7.41527      2.03723        -0.000251     -0.000168     -0.000135
      0.42194     -2.20648      8.84074        -0.000294      0.000188     -0.000602
      5.41912      2.10132     10.45258         0.000419      0.000616     -0.000913
      3.89473     -0.01510      7.62897         0.000721     -0.000328     -0.000793
     -0.29879      4.21906      9.28028        -0.000275     -0.000870     -0.000379
      7.27309     -0.61411      5.26707         0.000050      0.000555      0.001025
      3.15116      3.68240      6.94407         0.000131      0.000252      0.000278
      1.59634      1.46510      4.06161        -0.000325     -0.001034      0.000682
     -2.57800      5.84653      5.67598        -0.000247      0.000244      0.000709
      3.38619      6.57614      5.06949         0.000158      0.002823      0.000969
      1.32931     -1.29489      5.83495        -0.000848     -0.000291      0.000826
      1.04699      8.13463      1.44681         0.000546      0.000331     -0.000431
     -2.05723      0.00729      8.55342        -0.000327      0.000302     -0.000248
      8.07000      0.21642      2.21085        -0.000030     -0.000924      0.000245
     -3.42937      4.91300      8.68514        -0.000407      0.000129     -0.001018
      2.26435      2.05683      9.57024         0.001631     -0.000099     -0.002189
      4.72061      1.56623      4.96370        -0.000229     -0.000470      0.001345
      3.61394     -2.89409      9.46047        -0.001299     -0.001198      0.000303
      6.73794      5.22949      2.34343         0.000064      0.000252     -0.000382
      2.36993      3.17217      1.31950         0.000026     -0.000037      0.000567
     -0.01201      3.61840      5.95889         0.000151     -0.000258     -0.000283
 -----------------------------------------------------------------------------------
    total drift:                                0.000255      0.001372      0.000023
```

The levels, in eV, are:

```
on the mesh  k = 0.0000 0.0000 0.0000  highest filled 1.8067  lowest empty 6.8008
at an edge   k = 0.0000 0.0000 0.0000  highest filled 1.8067  lowest empty 6.8008
```

The gap is 6.8008 − 1.8067 = 4.9941 eV.

At a target of 3.00 GPa the points were:

```
point 1
DAV:  10    -0.589497327287E+03   -0.14724E-05   -0.42804E-06  2880   0.722E-03
   1 F= -.58949733E+03 E0= -.58949733E+03  d E =-.514332E-27
  in kB      29.60005    29.30823    29.30075     0.07453     0.00833    -0.29058
  largest force 10.5 meV/Å
point 2
DAV:   8    -0.589488595226E+03    0.71733E-06   -0.20351E-06  2295   0.610E-03
   1 F= -.58948860E+03 E0= -.58948860E+03  d E =-.447589E-26
  in kB      29.70860    29.72772    29.71420     0.00369     0.00712    -0.02720
  largest force 1.7 meV/Å
```

The last point's cell, positions and forces are:

```
  volume of cell :      955.96
      direct lattice vectors                 reciprocal lattice vectors
     8.976675782 -0.006569442  0.010008946     0.111381682  0.025276458  0.032850950
    -2.247897703  9.882141534  0.017932153     0.000024762  0.101118138  0.044161495
    -2.108454793 -4.701398299 10.766140301    -0.000103589 -0.000191922  0.092779702

 POSITION                                       TOTAL-FORCE (eV/Angst)
 -----------------------------------------------------------------------------------
      4.11269      4.07354      3.59126         0.000265     -0.000146      0.000045
      1.51206      0.31390      0.59618        -0.000045     -0.000122     -0.000158
     -1.46479      8.00108      3.01744         0.000048     -0.000019      0.000229
      4.85315      4.30984      0.11041        -0.000099      0.000125     -0.000080
     -0.32297      1.03551     10.59675         0.000450      0.000283     -0.000971
      6.16628     -2.76212      7.77145        -0.000076      0.000086     -0.000371
      3.10662      4.73228     10.21100         0.000276      0.000140     -0.000630
      0.52170      1.01428      7.38302        -0.000325      0.000347     -0.000390
     -2.59924      2.49120      7.05096         0.000071     -0.000085      0.000269
      3.85706     -1.17387      4.21309        -0.000072     -0.000357      0.000706
      0.81748      6.42967      6.50133         0.000015      0.000082      0.000369
      7.18168      2.54907      3.71229        -0.000026     -0.000108      0.000869
      4.88242      0.94718      1.67143         0.000397     -0.000164      0.000017
      0.84145      5.31587      3.20392         0.000339      0.000907      0.000656
     -0.76185      3.06635      0.34708        -0.000060     -0.000969     -0.000355
      4.10762      7.34873      2.01757        -0.000028     -0.000218     -0.000264
      0.41649     -2.17663      8.74727        -0.000572      0.000448     -0.000332
      5.36454      2.09593     10.34722        -0.000003      0.000740     -0.000496
      3.84810     -0.01102      7.55333         0.000706     -0.000791     -0.000785
     -0.29052      4.18568      9.18886         0.000386     -0.001041     -0.000572
      7.19033     -0.60338      5.21675        -0.000061      0.000122      0.000772
      3.12286      3.66103      6.87261        -0.000119      0.000075      0.000160
      1.57574      1.44824      4.02088        -0.000167     -0.001091      0.000304
     -2.54783      5.80073      5.62040         0.000074      0.000168      0.000208
      3.35168      6.51182      5.01878         0.000732      0.001506      0.000457
      1.31202     -1.27482      5.78101        -0.000435      0.000325      0.000711
      1.03641      8.05817      1.43459         0.000129      0.000516     -0.000043
     -2.03836      0.00711      8.46303        -0.000184      0.000141     -0.000354
      7.97909      0.22240      2.19610        -0.000697     -0.000602      0.000450
     -3.38169      4.87618      8.59112        -0.000396     -0.000247     -0.000545
      2.24447      2.05662      9.47715         0.001195      0.000287     -0.001104
      4.66547      1.54606      4.91479        -0.000509     -0.000151      0.000718
      3.57107     -2.85961      9.36714        -0.000657     -0.000064      0.000345
      6.66685      5.18826      2.32570        -0.000692     -0.000004      0.000298
      2.34052      3.13905      1.31027         0.000290     -0.000175      0.000095
     -0.00519      3.59631      5.89968        -0.000149      0.000054     -0.000231
 -----------------------------------------------------------------------------------
    total drift:                                0.000080     -0.000801      0.000421
```

The levels, in eV, are:

```
on the mesh  k = 0.0000 0.0000 0.0000  highest filled 2.0658  lowest empty 7.0116
at an edge   k = 0.0000 0.0000 0.0000  highest filled 2.0658  lowest empty 7.0116
```

The gap is 7.0116 − 2.0658 = 4.9458 eV.

Together, the points are:

| pressure (GPa) | volume (Å³/atom) | energy (meV/atom) | a, b, c (Å) | space group | gap (eV) | Ba–Br (Å) | Ba–Cl (Å) | Sr–Br (Å) | Sr–Cl (Å) |
| --- | --- | --- | --- | --- | --- | --- | --- | --- | --- |
| 0.000 | 28.369 | 0.00 | 9.1991, 10.3287, 12.2242 | P1 | 5.044 | 3.3869 | 3.0879 | 3.3441 | 2.9802 |
| 0.493 | 28.021 | 0.54 | 9.1564, 10.2930, 12.1693 | P1 | 5.028 | 3.3733 | 3.0760 | 3.3286 | 2.9693 |
| 1.499 | 27.380 | 4.50 | 9.0795, 10.2244, 12.0674 | P1 | 4.994 | 3.3472 | 3.0532 | 3.3002 | 2.9490 |
| 2.997 | 26.555 | 16.01 | 8.9767, 10.1346, 11.9356 | P1 | 4.946 | 3.3131 | 3.0239 | 3.2631 | 2.9223 |

By 3.00 GPa the crystal's lengths have changed by -2.18% on average, and its mean bond lengths by -2.18% for Ba–Br, -2.07% for Ba–Cl, -2.42% for Sr–Br and -1.94% for Sr–Cl. The columns of bonds follow the same pairs of atoms at every pressure, those that at rest are within 1.2 times an atom's nearest distance and under 1 Å longer than the sum of the covalent radii, or else under 1.1 times that sum, counting only a cation's distances to anions.

The Birch–Murnaghan equation of third order is P = (3K/2)(x⁷ − x⁵)[1 + (3/4)(K′ − 4)(x² − 1)], with x = (V₀/V)^(1/3). With V₀ held at 28.369 Å³/atom, a fit to 4 points gives K = 38.9 ± 0.1 GPa and K′ = 4.66 ± 0.04, where the error bars are the standard errors of the fit. It returns the pressures 0.000 0.494 1.498 2.997 GPa, and misses none by more than 0.001. A single crystal under pressure has the same stress everywhere, so K should equal Reuss's bound from the elastic tensor, which is 38.8 GPa.

The parabola through the three points nearest to zero pressure gives the gap a slope of -31.1 ± 2.7 meV/GPa. Against the logarithm of the volume the slope, which is the gap's deformation potential, is +1.20 ± 0.11 eV. The error bar is the largest change as further points join the fit.

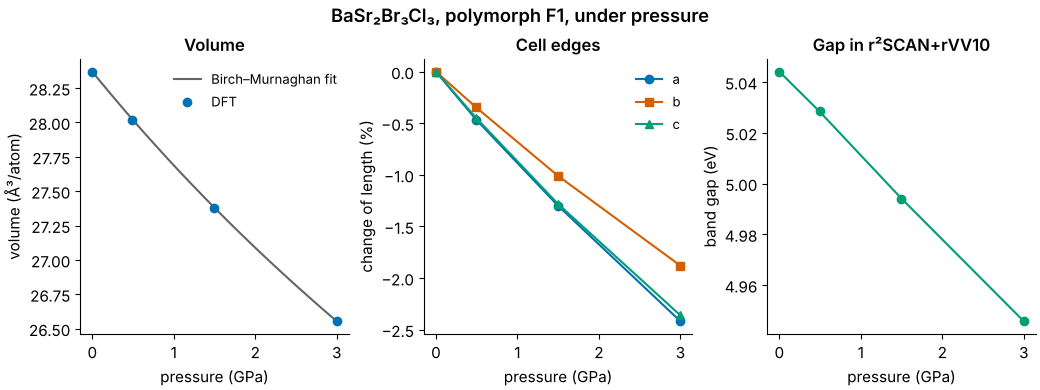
The volume of polymorph F1 against pressure (left), and the change in its cell's edges (middle) and its gap in DFT (right). That is the conventional P1 cell of these runs, whose a, b and c at rest are 9.20, 10.33 and 12.22 Å. At 3.00 GPa the volume is 6.4% smaller than at rest.

### As a strained film

The (0 0 1) planes are the lattice's most widely spaced, with the normal (0.00, 0.00, 1.00), and are the one orientation tried for a film. That plane is stretched or squeezed equally in all directions, as a substrate would hold it, with a positive misfit for a stretch, while the atoms, the thickness and the tilt of the cell's third axis relax. The cell is bulk crystal, with no surface or interface.

At a misfit of -2.0% the points were:

```
point 1
DAV:   9    -0.589880079224E+03    0.97725E-06   -0.53355E-06  2985   0.817E-03
   1 F= -.58988008E+03 E0= -.58988008E+03  d E =-.752674E-28
  in kB      14.41240    13.34664    -1.22460    -1.01143    -0.03475    -0.05896
  largest force 11.8 meV/Å
point 2
DAV:   9    -0.589880870022E+03   -0.13389E-05   -0.15917E-06  2160   0.725E-03
   1 F= -.58988087E+03 E0= -.58988087E+03  d E =-.118341E-27
  in kB      14.93765    14.01269    -0.22075    -0.99608     0.00407    -0.00893
  largest force 2.9 meV/Å
```

The last point's cell, positions and forces are:

```
  volume of cell :      998.92
      direct lattice vectors                 reciprocal lattice vectors
     9.015076629 -0.001028539  0.046235175     0.110768333  0.025331729  0.031167720
    -2.251398070  9.868597471 -0.019411922    -0.000207284  0.101368170  0.042671922
    -2.076224792 -4.728065612 11.221547160    -0.000456748  0.000070983  0.089059671

 POSITION                                       TOTAL-FORCE (eV/Angst)
 -----------------------------------------------------------------------------------
      4.13414      4.06834      3.75662         0.000469     -0.000891      0.000614
      1.51978      0.30222      0.63061        -0.000115      0.000462     -0.000245
     -1.45315      7.98881      3.10536        -0.000028     -0.000232      0.001007
      4.88628      4.30319      0.12049        -0.000329      0.000033     -0.000751
     -0.26704      1.01186     11.04333        -0.000869      0.000013     -0.001075
      6.23156     -2.77033      8.12800        -0.000225     -0.000076     -0.001341
      3.15644      4.67552     10.63495         0.000512      0.000802     -0.000039
      0.54972      0.97982      7.68028        -0.000285      0.000840      0.000365
     -2.58422      2.47209      7.33955         0.000171     -0.000062     -0.000531
      3.89281     -1.16469      4.40817        -0.000214     -0.001347      0.001176
      0.85871      6.41551      6.76095         0.000092     -0.000454      0.000236
      7.22753      2.53057      3.88894         0.000462      0.000415      0.000484
      4.91738      0.95551      1.71950         0.000757      0.000030     -0.000610
      0.84267      5.30269      3.33220        -0.000271      0.000556      0.000603
     -0.76045      3.04441      0.34648        -0.000123     -0.000975     -0.000347
      4.13260      7.32934      2.13357        -0.000189      0.000471     -0.000093
      0.45452     -2.19789      9.13840        -0.000279      0.000517     -0.000183
      5.42673      2.04916     10.79048         0.000118      0.000677     -0.000546
      3.90282     -0.03573      7.88170         0.000812     -0.001320     -0.001118
     -0.25743      4.13841      9.53396        -0.000229     -0.001107     -0.001168
      7.24630     -0.60139      5.46046        -0.000055     -0.000091      0.000738
      3.15927      3.64759      7.16937        -0.000009     -0.000319     -0.000412
      1.61001      1.44967      4.19188         0.000109     -0.000585      0.001333
     -2.53269      5.77322      5.81582        -0.000210     -0.000017      0.000079
      3.40556      6.51953      5.26117         0.000117      0.002561      0.001391
      1.32396     -1.30185      5.98265        -0.000648     -0.000074      0.000068
      1.07291      8.05891      1.51227         0.000338     -0.000026     -0.000157
     -1.99785      0.00273      8.84535        -0.000348      0.000010      0.000200
      7.99924      0.20407      2.27552        -0.000143     -0.000348     -0.000309
     -3.35012      4.85518      8.96446        -0.000065      0.000003      0.000018
      2.29151      1.99167      9.82354         0.001462      0.000165     -0.001509
      4.71491      1.56141      5.17668        -0.000730     -0.000640      0.001224
      3.61984     -2.89537      9.74668        -0.000294      0.000579      0.000416
      6.69358      5.16038      2.41379         0.000542      0.000164      0.000427
      2.36494      3.14873      1.39010        -0.000567     -0.000305     -0.000537
      0.00946      3.56317      6.11801         0.000262      0.000571      0.000591
 -----------------------------------------------------------------------------------
    total drift:                                0.001286     -0.000110     -0.000405
```

The levels, in eV, are:

```
on the mesh  k = 0.0000 0.0000 0.0000  highest filled 1.7099  lowest empty 6.7830
at an edge   k = 0.0000 0.0000 0.0000  highest filled 1.7098  lowest empty 6.7830
```

The gap is 6.7830 − 1.7099 = 5.0731 eV.

At a misfit of +2.0% the points were:

```
point 1
DAV:   8    -0.589899636165E+03    0.13242E-06   -0.12795E-05  3705   0.108E-02
   1 F= -.58989964E+03 E0= -.58989964E+03  d E =-.169346E-13
  in kB     -12.41943   -11.98557     0.86840     0.69503     0.04400     0.12456
  largest force 10.4 meV/Å
point 2
DAV:  10    -0.589900680294E+03   -0.74937E-06   -0.10809E-06  2070   0.613E-03
   1 F= -.58990068E+03 E0= -.58990068E+03  d E =-.117379E-35
  in kB     -12.89559   -12.55990    -0.24737     0.64478    -0.01395    -0.02620
  largest force 2.1 meV/Å
```

The last point's cell, positions and forces are:

```
  volume of cell :     1045.70
      direct lattice vectors                 reciprocal lattice vectors
     9.383071924 -0.001070874 -0.026538163     0.106671322  0.024311131  0.033109177
    -2.343307909 10.271397340  0.007685819     0.000135745  0.097355732  0.044066696
    -2.250395727 -4.910750469 10.856161840     0.000260665 -0.000009496  0.092163325

 POSITION                                       TOTAL-FORCE (eV/Angst)
 -----------------------------------------------------------------------------------
      4.29512      4.24708      3.59247        -0.000056     -0.000262      0.000177
      1.55575      0.33893      0.59768        -0.000171     -0.001038     -0.000163
     -1.53018      8.29674      3.03382         0.000111      0.000298      0.000440
      5.05810      4.47588      0.08530         0.000619     -0.000057     -0.000417
     -0.37272      1.08075     10.67058         0.000318      0.000882     -0.000371
      6.41330     -2.89446      7.80501         0.000096      0.000905     -0.000737
      3.20253      4.90020     10.26472         0.000096     -0.000909     -0.001062
      0.52050      1.03168      7.42087        -0.000248     -0.000256     -0.000519
     -2.73401      2.57614      7.09867        -0.000664      0.000171      0.000279
      4.01202     -1.22165      4.22402         0.000835      0.000086      0.001676
      0.84097      6.65733      6.51821        -0.000564      0.000898     -0.000421
      7.48695      2.62337      3.68394        -0.000126     -0.001465      0.000313
      5.07406      0.97906      1.65708        -0.000918     -0.000347      0.000848
      0.84834      5.49115      3.20156         0.000035      0.000263      0.000623
     -0.77557      3.24082      0.32554         0.000383      0.000677     -0.001457
      4.29586      7.64675      2.00693         0.000331     -0.000020      0.000579
      0.42232     -2.28667      8.80043        -0.000218      0.000546     -0.001992
      5.55435      2.15733     10.40174        -0.000503      0.000539     -0.001084
      4.01565     -0.01565      7.58399         0.000709     -0.000967     -0.001547
     -0.34375      4.36426      9.25347         0.000850      0.000053     -0.000427
      7.50311     -0.65612      5.22651        -0.000572     -0.000523      0.000923
      3.21647      3.74785      6.91654         0.000059     -0.000677      0.001363
      1.64454      1.51500      4.03824         0.000279      0.000673      0.001576
     -2.67543      6.00843      5.66875         0.000777      0.000174      0.001772
      3.45026      6.78081      5.01124        -0.000809      0.001144     -0.000708
      1.40056     -1.34139      5.83225         0.000969      0.000172      0.000183
      1.03775      8.39409      1.40976        -0.000908     -0.001232     -0.000838
     -2.13831      0.01275      8.50629        -0.000306     -0.000411     -0.000148
      8.36419      0.19676      2.20360         0.001192      0.000173      0.000943
     -3.61612      5.04317      8.64527        -0.000137     -0.000531     -0.000265
      2.29951      2.10047      9.55222        -0.000764      0.000349      0.000192
      4.86397      1.62267      4.90321        -0.000083     -0.000469      0.000536
      3.73249     -2.98514      9.43163        -0.000337      0.000435     -0.000104
      6.95234      5.37977      2.32018        -0.000166      0.000591     -0.000163
      2.44464      3.28015      1.28257        -0.000059      0.000040     -0.000019
     -0.04050      3.71055      5.94569        -0.000047      0.000096      0.000019
 -----------------------------------------------------------------------------------
    total drift:                                0.001899     -0.000404      0.001870
```

The levels, in eV, are:

```
on the mesh  k = 0.0000 0.0000 0.0000  highest filled 1.3533  lowest empty 6.3637
at an edge   k = 0.0000 0.0000 0.0000  highest filled 1.3533  lowest empty 6.3637
```

The gap is 6.3637 − 1.3533 = 5.0104 eV.

The stress that the unstrained cell keeps does work on any strain, which would favour one sign. So the strain energy is the energy less V₀ σ₀:ε, where ε is the whole strain of the relaxed cell. Together, the points are:

| misfit (%) | energy (meV/atom) | strain energy (meV/atom) | from the elastic tensor (meV/atom) | mean tension in the plane (GPa) | strain along the normal (%) | space group | gap (eV) |
| --- | --- | --- | --- | --- | --- | --- | --- |
| -2.0 | 5.11 | 5.09 | 4.84 | -1.472 | 1.84 | P1 | 5.073 |
| 0.0 | 0.00 | 0.00 | 0.00 | 0.000 | 0.00 | P1 | 5.044 |
| 2.0 | 4.56 | 4.58 | 4.84 | 1.249 | -1.59 | P1 | 5.010 |

The elastic tensor gives this plane a biaxial modulus M of 68.3 GPa, an energy of M e² per volume, and a strain along the normal of -0.85 e. The strain energies depart from that as the response stops being linear.

A strain can split a band edge or change which band it is, so the gap's slope is given for each side, from the unstrained point and the nearest other. For each 1% by which the misfit rises it is -14 meV when squeezed and -17 meV when stretched.

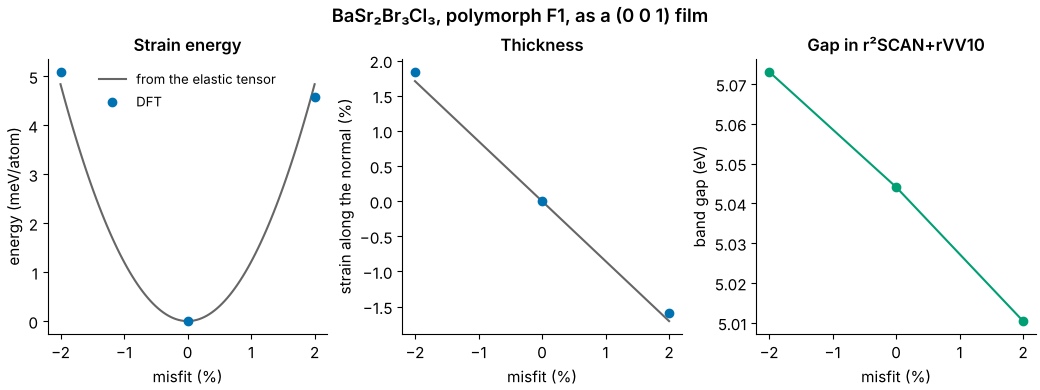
The strain energy of polymorph F1 when its (0 0 1) plane is stretched or squeezed equally in all directions (left), and its strain along the normal (middle) and its gap in DFT (right). The grey lines are what the elastic tensor predicts.

### How far to trust it

The error bars are those of the fits, and leave out the functional's error and the effect of temperature. These runs follow this polymorph alone, in its own cell and symmetry, so they would miss most transitions. These gaps are those of r²SCAN+rVV10, which are usually too small, so their changes mean more than their sizes.
